# Growing a film: the amorphous limit and substrates: K2Ca2Ge3F18, polymorph F3-1

The nominal charges in K2Ca2Ge3F18 are K +1, Ca +2, Ge +4 and F -1.

Five copies of S1, of 100 atoms each, were melted in the learned potential at 2500 K, which is superheated and no melting point, and held there for 8 ps. Each liquid was relaxed as it stood, and also cooled from 1875 to 500 K at 43 K/ps and then relaxed.

To melt it, the crystal was expanded and heated in steps. The slowest element's mean square displacement in each step, as the median of the five, and then in each held liquid over its second half:
```
1200 K  0.65 Å²
1600 K  1.26 Å²
2000 K  4.89 Å²
2500 K  8.83 Å²
in the liquids: 11.3 10.0 12.5 9.0 15.4 Å²
```

Energies in meV/atom at 0 K. Strongest Bragg peak (S1 has 0.30; above 0.5 not counted as a glass, a test that a recrystallised sample would pass here). Share of the nominal anions bonded to another one.
```
melt  quench   E - E(S1)  V/V(S1)  Bragg peak  paired anions
   1  at once      +81.1     1.10        0.15           0.00
   2  at once      +83.7     1.12        0.13           0.00
   3  at once      +86.7     1.08        0.13           0.00
   4  at once      +88.6     1.06        0.15           0.00
   5  at once      +92.1     1.11        0.15           0.00
   1  cooled       +69.5     1.09        0.19           0.00
   2  cooled       +78.1     1.10        0.12           0.00
   3  cooled       +73.3     1.09        0.20           0.00
   4  cooled       +76.7     1.12        0.11           0.00
   5  cooled       +77.8     1.13        0.12           0.00
at once: 5 glasses, lowest +81.1, mean +86.4, standard deviation 4.3
cooled: 5 glasses, lowest +69.5, mean +75.1, standard deviation 3.7
```

The samples are small and were cooled in picoseconds, so a real amorphous film would lie lower, and the limit is an upper bound. The standard deviation is between melts, and leaves out the error of the potential. Only lattices were compared, with nothing calculated of the interface or of reactions at it. Matches in large cells often arise by chance.

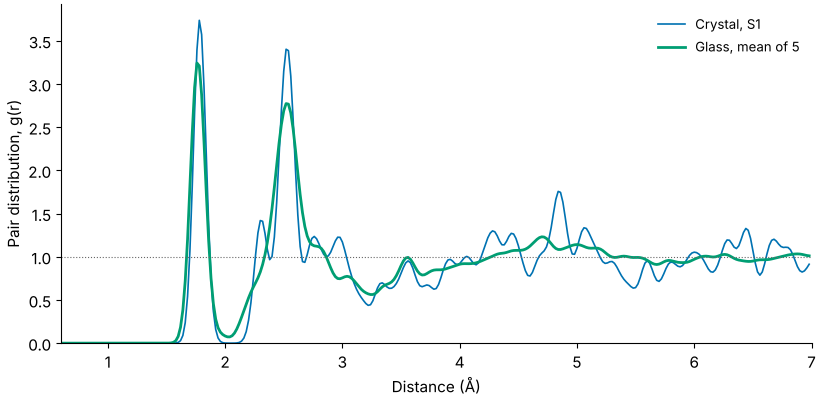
The pair distribution of all atoms in S1 and in the cooled glasses, broadened by 0.05 Å.

Each close polymorph's matches follow. Planes are indexed in the conventional cell on the first line, and a positive strain stretches the film.

```
F3-1: P2_1/c, a b c 4.832 9.209 15.915, angles 90.0 101.8 90.0, from DFT, at this ordering's positions with shared sites taken as one
substrate  face        film plane  cells, film:substrate  area (Å²)  film's strains (%)
Pt         (1 1 1)     (0 1 1)                      1:13       86.9  +1.99 -2.59
substrates that match: 1 of 29
```

```
F2: P2_1/c, a b c 4.908 9.636 15.140, angles 90.0 102.5 90.0, from DFT, at this ordering's positions with shared sites taken as one
substrate  face        film plane  cells, film:substrate  area (Å²)  film's strains (%)
BaF2       (0 0 1)     (0 0 1)                       2:5       95.0  +1.17 -0.69
Pt         (1 1 1)     (0 0 1)                      2:14       93.6  +0.90 -1.97
KCl        (0 0 1)     (0 0 1)                       2:5       97.0  +2.23 +0.35
substrates that match: 3 of 29
```

```
S55: P1, a b c 9.594 9.597 9.691, angles 108.0 110.5 109.5, from DFT
substrate  face        film plane  cells, film:substrate  area (Å²)  film's strains (%)
SrTiO3     (1 1 0)     (0 0 1)                       1:4       85.9  -0.44 -0.56
KTaO3      (1 1 0)     (0 0 1)                       1:4       89.7  +1.73 +1.61
GaP        (1 1 0)     (0 0 1)                       1:4       83.7  -1.74 -1.86
Si         (1 1 0)     (0 0 1)                       1:4       83.5  -1.82 -1.94
CaF2       (1 1 0)     (0 0 1)                       1:4       82.9  -2.21 -2.34
GaAs       (1 1 0)     (0 0 1)                       1:4       90.3  +2.06 +1.94
substrates that match: 7 of 29, the first 6 shown
```

```
S49: C2, a b c 15.796 11.005 11.106, angles 90.0 133.9 90.0, from DFT
substrate  face        film plane  cells, film:substrate  area (Å²)  film's strains (%)
SrTiO3     (1 1 0)     (0 0 1)                       1:4       85.9  +0.16 -1.31
KTaO3      (1 1 0)     (1 1 0)                       1:4       89.7  +1.64 +0.37
GaP        (1 1 0)     (0 0 1)                       1:4       83.7  -1.15 -2.61
Si         (1 1 0)     (0 0 1)                       1:4       83.5  -1.23 -2.69
GaAs       (1 1 0)     (1 1 0)                       1:4       90.3  +1.97 +0.70
Ge         (1 1 0)     (1 1 0)                       1:4       90.4  +2.05 +0.78
substrates that match: 9 of 29, the first 6 shown
```

```
S69: P1, a b c 9.644 9.707 9.731, angles 109.6 109.7 108.5, from DFT
substrate  face        film plane  cells, film:substrate  area (Å²)  film's strains (%)
KTaO3      (1 1 0)     (1 -1 0)                      1:4       89.7  +0.25 -0.47
SrTiO3     (1 1 0)     (0 1 0)                       1:4       85.9  -0.89 -1.91
GaAs       (1 1 0)     (1 -1 0)                      1:4       90.3  +0.58 -0.15
Ge         (1 1 0)     (1 -1 0)                      1:4       90.4  +0.66 -0.06
MgAl2O4    (1 1 0)     (1 -1 0)                      1:2       92.0  +1.52 +0.79
substrates that match: 5 of 29
```

```
S137: P1, a b c 9.514 9.755 9.805, angles 108.6 109.0 109.9, from DFT
substrate  face        film plane  cells, film:substrate  area (Å²)  film's strains (%)
KTaO3      (1 1 0)     (1 0 -1)                      1:4       89.7  +0.54 -1.08
SrTiO3     (1 1 0)     (0 0 1)                       1:4       85.9  +0.59 -2.15
GaAs       (1 1 0)     (1 0 -1)                      1:4       90.3  +0.87 -0.76
Ge         (1 1 0)     (1 0 -1)                      1:4       90.4  +0.95 -0.68
MgAl2O4    (1 1 0)     (1 0 0)                       1:2       92.0  +1.59 -0.14
substrates that match: 5 of 29
```

```
S60: P1, a b c 9.657 9.760 9.777, angles 109.6 109.8 108.5, from DFT
substrate  face        film plane  cells, film:substrate  area (Å²)  film's strains (%)
KTaO3      (1 1 0)     (1 0 0)                       1:4       89.7  +0.02 -0.25
SrTiO3     (1 1 0)     (0 1 0)                       1:4       85.9  -0.91 -2.37
GaAs       (1 1 0)     (1 0 0)                       1:4       90.3  +0.34 +0.07
Ge         (1 1 0)     (1 0 0)                       1:4       90.4  +0.43 +0.15
MgAl2O4    (1 1 0)     (1 -1 0)                      1:2       92.0  +1.07 +0.40
substrates that match: 5 of 29
```

```
S91: P1, a b c 9.510 9.827 9.841, angles 110.2 107.6 109.5, from DFT
substrate  face        film plane  cells, film:substrate  area (Å²)  film's strains (%)
KTaO3      (1 1 0)     (1 0 0)                       1:4       89.7  +0.11 -1.27
SrTiO3     (1 1 0)     (0 0 1)                       1:4       85.9  +0.49 -2.95
MgAl2O4    (1 1 0)     (1 0 -1)                      1:2       92.0  +0.53 -0.49
Ge         (1 1 0)     (1 0 0)                       1:4       90.4  +0.52 -0.87
GaAs       (1 1 0)     (1 0 0)                       1:4       90.3  +0.43 -0.95
substrates that match: 5 of 29
```

```
S147: P1, a b c 9.523 9.629 9.741, angles 107.8 109.0 108.3, from DFT
substrate  face        film plane  cells, film:substrate  area (Å²)  film's strains (%)
KTaO3      (1 1 0)     (1 0 0)                       1:4       89.7  +1.87 -1.38
SrTiO3     (1 1 0)     (0 0 1)                       1:4       85.9  +0.58 -1.91
GaAs       (1 1 0)     (1 0 0)                       1:4       90.3  +2.20 -1.07
Ge         (1 1 0)     (1 0 0)                       1:4       90.4  +2.28 -0.98
MgAl2O4    (1 1 0)     (1 -1 0)                      1:2       92.0  +2.75 -2.72
substrates that match: 5 of 29
```

Those substrates' conventional cells, in Å, as relaxed in r²SCAN+rVV10:
```
Pt       Fm-3m     3.929 3.929 3.929
BaF2     Fm-3m     6.166 6.166 6.166
KCl      Fm-3m     6.230 6.230 6.230
SrTiO3   Pm-3m     3.897 3.897 3.897
KTaO3    Pm-3m     3.982 3.982 3.982
GaP      F-43m     5.439 5.439 5.439
Si       Fd-3m     5.434 5.434 5.434
CaF2     Fm-3m     5.413 5.413 5.413
GaAs     F-43m     5.649 5.649 5.649
Ge       Fd-3m     5.654 5.654 5.654
MgAl2O4  Fd-3m     8.064 8.064 8.064
```
